# Carrier masses and polarons: Ba2AuF7, polymorph S1

The bands are VASP's, in r²SCAN, with a Hubbard U where the polymorph has one.

The nominal charges in Ba2AuF7 are Ba +2, Au +3 and F -1.

## Carrier masses and polarons of Ba2AuF7 (S1)

The values are those of state S1, which stands for the polymorph.

### The bands

The cell, in Å, is the one relaxed in r²SCAN+rVV10, with 20 atoms. Tensors below are in its Cartesian frame, directions in square brackets are the nearest short multiples of its vectors, within 8°, and k-points are fractions of its reciprocal vectors.

```
    0.0000     5.4201     0.0000
   -1.1519     0.0000     6.4918
    9.2092    -2.7101     0.0119
```

The density was found in r²SCAN with spin–orbit coupling, in VASP, with plane waves to 500 eV on a 5×4×5 mesh. rVV10, which serves the forces, is left out.

VASP printed these iterations, with the energy, its change and the residuals:

```
       N       E                     dE             d eps       ncg     rms          rms(c)
DAV:   1    -0.321805400327E+03   -0.32181E+03   -0.54739E+00 23780   0.239E+01    0.776E+00
DAV:   2    -0.321821613295E+03   -0.16213E-01   -0.10777E+00 24520   0.879E+00    0.789E+00
DAV:   3    -0.321799505083E+03    0.22108E-01   -0.70351E-02 26490   0.212E+00    0.757E+00
DAV:   4    -0.321736195999E+03    0.63309E-01   -0.46046E-02 26730   0.231E+00    0.404E+00
DAV:   5    -0.321700504248E+03    0.35692E-01   -0.73449E-02 26330   0.254E+00    0.169E+00
DAV:   6    -0.321688533150E+03    0.11971E-01   -0.40788E-02 26300   0.236E+00    0.797E-01
DAV:   7    -0.321687804814E+03    0.72834E-03   -0.12631E-02 22900   0.100E+00    0.556E-01
DAV:   8    -0.321687337065E+03    0.46775E-03   -0.31871E-03 25000   0.354E-01    0.284E-01
DAV:   9    -0.321686162798E+03    0.11743E-02   -0.65826E-04 20860   0.394E-01    0.140E-01
DAV:  10    -0.321685813280E+03    0.34952E-03   -0.10402E-03 21570   0.260E-01    0.721E-02
DAV:  11    -0.321685742713E+03    0.70567E-04   -0.26365E-04 12840   0.150E-01    0.132E-01
DAV:  12    -0.321685717233E+03    0.25480E-04   -0.30250E-04 16490   0.101E-01    0.668E-02
DAV:  13    -0.321685712506E+03    0.47270E-05   -0.61291E-05 11030   0.783E-02    0.352E-02
DAV:  14    -0.321685710909E+03    0.15970E-05   -0.10118E-04 11820   0.819E-02    0.308E-02
DAV:  15    -0.321685708322E+03    0.25872E-05   -0.42342E-05 10560   0.771E-02    0.330E-02
DAV:  16    -0.321685709979E+03   -0.16573E-05   -0.20592E-05 10560   0.531E-02
   1 F= -.32168571E+03 E0= -.32168571E+03  d E =-.320736-101  mag=    -0.0000    -0.0000    -0.0000
```

Transport needs the bands' slopes within a few kT of each edge, which a uniform mesh smooths over where a valley is narrow. So the levels were found on an 8×6×8 mesh. No band bends sharply enough near an edge to need a finer spacing there. The mesh has 114 distinct k-points. 18 valence and 2 conduction bands come within 1.2 eV of the edges, and BoltzTraP2 fitted each by a Fourier series that reaches 134 Å in real space. The density, the levels and the fit took 39 minutes on 60 CPUs.

These are the levels in eV that VASP returned at those k-points, beginning with the nearest to either edge. V1 is the highest valence level and C1 the lowest conduction level, and each stands for a pair of spinors.

| k | V3 | V2 | V1 | C1 | C2 |
| --- | --- | --- | --- | --- | --- |
| (0, 0.5, 0.5) | 0.3325 | 0.5197 | 0.8559 | 3.3712 | 3.3776 |
| (0, 0.5, 0.375) | 0.3310 | 0.5191 | 0.8557 | 3.3715 | 3.3779 |
| (0.5, 0, 0.25) | 0.3175 | 0.4424 | 0.4684 | 3.0732 | 3.0883 |
| (0, 0.5, 0.25) | 0.3293 | 0.5181 | 0.8554 | 3.3727 | 3.3785 |
| (0, 0.5, 0.125) | 0.3304 | 0.5169 | 0.8552 | 3.3746 | 3.3784 |
| (0, 0.5, 0) | 0.3314 | 0.5160 | 0.8549 | 3.3757 | 3.3779 |
| (0.5, 0, 0.125) | 0.3175 | 0.4432 | 0.4665 | 3.0753 | 3.0861 |
| (0, 0.333, 0.375) | 0.3519 | 0.4411 | 0.8515 | 3.3714 | 3.3811 |
| (0, 0.333, 0.25) | 0.3450 | 0.4397 | 0.8513 | 3.3725 | 3.3819 |
| (0, 0.333, 0.5) | 0.3551 | 0.4440 | 0.8513 | 3.3714 | 3.3794 |
| (0, 0.333, −0.375) | 0.3530 | 0.4461 | 0.8512 | 3.3723 | 3.3781 |
| (0, 0.333, 0.125) | 0.3394 | 0.4403 | 0.8509 | 3.3742 | 3.3810 |
| (0, 0.333, −0.25) | 0.3478 | 0.4458 | 0.8509 | 3.3731 | 3.3780 |
| (0, 0.333, −0.125) | 0.3422 | 0.4441 | 0.8506 | 3.3745 | 3.3785 |
| (0, 0.333, 0) | 0.3389 | 0.4420 | 0.8505 | 3.3752 | 3.3795 |
| (0.5, 0, 0) | 0.3180 | 0.4442 | 0.4645 | 3.0803 | 3.0814 |
| (0.5, 0.167, 0.125) | 0.3244 | 0.4237 | 0.4548 | 3.0840 | 3.0973 |
| (0.5, 0.167, 0.25) | 0.3348 | 0.4249 | 0.4520 | 3.0850 | 3.0966 |
| (0, 0.167, 0.375) | 0.2959 | 0.5318 | 0.8432 | 3.3711 | 3.3864 |
| (0, 0.167, 0.5) | 0.3048 | 0.5343 | 0.8431 | 3.3710 | 3.3854 |
| (0, 0.167, −0.375) | 0.3107 | 0.5309 | 0.8426 | 3.3724 | 3.3827 |
| (0, 0.167, 0.25) | 0.2875 | 0.5252 | 0.8425 | 3.3725 | 3.3854 |
| (0, 0.167, −0.25) | 0.3113 | 0.5245 | 0.8422 | 3.3745 | 3.3802 |
| (0, 0.167, 0.125) | 0.2837 | 0.5181 | 0.8421 | 3.3745 | 3.3831 |
| (0, 0.167, 0) | 0.2912 | 0.5147 | 0.8417 | 3.3759 | 3.3808 |
| (0, 0.167, −0.125) | 0.3035 | 0.5174 | 0.8416 | 3.3758 | 3.3796 |
| (0.5, 0.167, 0) | 0.3237 | 0.4220 | 0.4548 | 3.0871 | 3.0943 |
| (0.5, 0.167, 0.375) | 0.3348 | 0.4228 | 0.4520 | 3.0891 | 3.0924 |
| (0, 0, 0.375) | 0.3198 | 0.6019 | 0.8391 | 3.3715 | 3.3873 |
| (0, 0, 0.5) | 0.3230 | 0.6047 | 0.8391 | 3.3707 | 3.3885 |
| (0, 0, 0.25) | 0.3094 | 0.5947 | 0.8387 | 3.3736 | 3.3847 |
| (0, 0, 0.125) | 0.2888 | 0.5871 | 0.8381 | 3.3758 | 3.3817 |
| (0, 0, 0) | 0.2664 | 0.5839 | 0.8377 | 3.3769 | 3.3806 |
| (0.5, 0.333, 0.125) | 0.3451 | 0.4248 | 0.4594 | 3.1052 | 3.1157 |
| (0.5, 0.333, 0) | 0.3324 | 0.4239 | 0.4613 | 3.1053 | 3.1152 |
| (0.5, 0.333, 0.25) | 0.3506 | 0.4163 | 0.4624 | 3.1077 | 3.1130 |
| (0.5, 0.333, 0.375) | 0.3384 | 0.4164 | 0.4639 | 3.1083 | 3.1123 |
| (0.375, 0, 0.25) | 0.3159 | 0.3803 | 0.5216 | 3.1103 | 3.1347 |
| (0.375, 0, 0.125) | 0.3143 | 0.3777 | 0.5184 | 3.1146 | 3.1315 |
| (0.5, 0.5, 0) | 0.3365 | 0.4452 | 0.4751 | 3.1152 | 3.1247 |
| (0.5, 0.5, 0.125) | 0.3430 | 0.4366 | 0.4799 | 3.1165 | 3.1236 |
| (0.5, 0.5, 0.25) | 0.3485 | 0.4285 | 0.4833 | 3.1187 | 3.1214 |
| (0.375, 0.167, 0.25) | 0.3340 | 0.3744 | 0.5136 | 3.1207 | 3.1416 |
| (0.375, 0, 0) | 0.3101 | 0.3765 | 0.5150 | 3.1208 | 3.1269 |
| (0.375, 0.167, 0.125) | 0.3262 | 0.3737 | 0.5146 | 3.1221 | 3.1410 |
| (0.375, 0.167, 0.375) | 0.3423 | 0.3732 | 0.5100 | 3.1233 | 3.1392 |
| (0.125, 0.5, 0) | 0.3420 | 0.5050 | 0.8053 | 3.3364 | 3.3397 |
| (0.375, 0, −0.25) | 0.3053 | 0.3776 | 0.5128 | 3.1235 | 3.1251 |
| (0.125, 0.5, 0.125) | 0.3429 | 0.5061 | 0.8049 | 3.3349 | 3.3401 |
| (0.125, 0.5, 0.25) | 0.3466 | 0.5075 | 0.8047 | 3.3338 | 3.3396 |
| (0.125, 0.5, 0.375) | 0.3502 | 0.5086 | 0.8045 | 3.3336 | 3.3388 |
| (0.375, 0.167, 0) | 0.3297 | 0.3726 | 0.5125 | 3.1267 | 3.1374 |
| (0.375, 0.167, 0.5) | 0.3367 | 0.3771 | 0.5063 | 3.1282 | 3.1346 |
| (0.375, 0.167, −0.25) | 0.3190 | 0.3840 | 0.5055 | 3.1302 | 3.1344 |
| (0.375, 0.167, −0.375) | 0.3222 | 0.3838 | 0.5047 | 3.1308 | 3.1328 |
| (0.375, 0.167, −0.125) | 0.3284 | 0.3774 | 0.5083 | 3.1314 | 3.1334 |
| (0.125, 0.333, 0.125) | 0.3377 | 0.4335 | 0.7970 | 3.3328 | 3.3419 |
| (0.125, 0.333, 0.25) | 0.3459 | 0.4336 | 0.7969 | 3.3314 | 3.3421 |
| (0.125, 0.333, 0) | 0.3333 | 0.4347 | 0.7968 | 3.3347 | 3.3402 |
| (0.125, 0.333, 0.375) | 0.3526 | 0.4356 | 0.7968 | 3.3312 | 3.3408 |
| (0.125, 0.333, −0.125) | 0.3363 | 0.4364 | 0.7966 | 3.3355 | 3.3385 |
| (0.125, 0.333, 0.5) | 0.3536 | 0.4382 | 0.7964 | 3.3325 | 3.3387 |
| (0.125, 0.333, −0.25) | 0.3425 | 0.4383 | 0.7964 | 3.3345 | 3.3380 |
| (0.125, 0.333, −0.375) | 0.3491 | 0.4390 | 0.7962 | 3.3337 | 3.3376 |
| (0.375, 0.333, 0.125) | 0.3565 | 0.3931 | 0.5304 | 3.1416 | 3.1549 |
| (0.375, 0.333, 0.25) | 0.3576 | 0.4012 | 0.5249 | 3.1427 | 3.1535 |
| (0.375, 0.333, 0) | 0.3523 | 0.3861 | 0.5345 | 3.1433 | 3.1534 |
| (0.375, 0.333, −0.375) | 0.3550 | 0.4027 | 0.5272 | 3.1447 | 3.1516 |
| (0.375, 0.333, −0.25) | 0.3562 | 0.3900 | 0.5322 | 3.1457 | 3.1509 |
| (0.375, 0.333, 0.375) | 0.3558 | 0.4082 | 0.5216 | 3.1459 | 3.1501 |
| (0.375, 0.333, −0.125) | 0.3516 | 0.3836 | 0.5351 | 3.1462 | 3.1505 |
| (0.375, 0.333, 0.5) | 0.3538 | 0.4098 | 0.5227 | 3.1464 | 3.1499 |
| (0.125, 0.167, 0.375) | 0.3095 | 0.5188 | 0.7782 | 3.3262 | 3.3439 |
| (0.125, 0.167, 0.25) | 0.3026 | 0.5144 | 0.7780 | 3.3271 | 3.3438 |
| (0.125, 0.167, 0.125) | 0.2968 | 0.5080 | 0.7776 | 3.3297 | 3.3419 |
| (0.125, 0.167, 0.5) | 0.3149 | 0.5182 | 0.7776 | 3.3272 | 3.3419 |
| (0.125, 0.167, −0.375) | 0.3161 | 0.5136 | 0.7770 | 3.3298 | 3.3388 |
| (0.125, 0.167, 0) | 0.2959 | 0.5029 | 0.7769 | 3.3322 | 3.3389 |
| (0.375, 0.5, 0) | 0.3928 | 0.4209 | 0.5504 | 3.1520 | 3.1606 |
| (0.125, 0.167, −0.25) | 0.3118 | 0.5069 | 0.7766 | 3.3325 | 3.3368 |
| (0.125, 0.167, −0.125) | 0.3031 | 0.5023 | 0.7765 | 3.3334 | 3.3369 |
| (0.375, 0.5, 0.125) | 0.4019 | 0.4294 | 0.5433 | 3.1522 | 3.1604 |
| (0.375, 0.5, −0.25) | 0.3804 | 0.4169 | 0.5552 | 3.1536 | 3.1589 |
| (0.375, 0.5, 0.25) | 0.4056 | 0.4360 | 0.5378 | 3.1544 | 3.1582 |
| (0.125, 0, 0.375) | 0.3247 | 0.5922 | 0.7648 | 3.3238 | 3.3448 |
| (0.125, 0, 0.25) | 0.3173 | 0.5869 | 0.7643 | 3.3261 | 3.3426 |
| (0.125, 0, 0.125) | 0.3016 | 0.5790 | 0.7636 | 3.3294 | 3.3395 |
| (0.125, 0, 0) | 0.2781 | 0.5736 | 0.7629 | 3.3318 | 3.3371 |
| (0.25, 0, 0.375) | 0.3358 | 0.5387 | 0.5864 | 3.2133 | 3.2400 |
| (0.25, 0, 0.25) | 0.3320 | 0.5373 | 0.5852 | 3.2153 | 3.2388 |
| (0.25, 0, 0.125) | 0.3212 | 0.5338 | 0.5825 | 3.2202 | 3.2356 |
| (0.25, 0.167, 0.25) | 0.3263 | 0.4574 | 0.6255 | 3.2211 | 3.2427 |
| (0.25, 0.167, 0.375) | 0.3267 | 0.4597 | 0.6247 | 3.2214 | 3.2416 |
| (0.25, 0.167, 0.125) | 0.3241 | 0.4544 | 0.6249 | 3.2240 | 3.2412 |
| (0.25, 0.167, 0.5) | 0.3244 | 0.4593 | 0.6228 | 3.2245 | 3.2384 |
| (0.25, 0, 0) | 0.3111 | 0.5300 | 0.5800 | 3.2248 | 3.2322 |
| (0.25, 0, −0.125) | 0.3087 | 0.5282 | 0.5788 | 3.2266 | 3.2305 |
| (0.25, 0.167, 0) | 0.3201 | 0.4520 | 0.6233 | 3.2282 | 3.2379 |
| (0.25, 0.167, −0.375) | 0.3209 | 0.4568 | 0.6213 | 3.2289 | 3.2351 |
| (0.25, 0.167, −0.125) | 0.3174 | 0.4517 | 0.6218 | 3.2314 | 3.2348 |
| (0.25, 0.167, −0.25) | 0.3183 | 0.4538 | 0.6209 | 3.2317 | 3.2336 |
| (0.25, 0.333, 0.25) | 0.3561 | 0.4109 | 0.6625 | 3.2349 | 3.2474 |
| (0.25, 0.333, 0.125) | 0.3473 | 0.4094 | 0.6644 | 3.2355 | 3.2477 |
| (0.25, 0.333, 0.375) | 0.3605 | 0.4146 | 0.6611 | 3.2365 | 3.2450 |
| (0.25, 0.333, 0) | 0.3370 | 0.4102 | 0.6651 | 3.2376 | 3.2459 |
| (0.25, 0.333, 0.5) | 0.3593 | 0.4171 | 0.6607 | 3.2392 | 3.2421 |
| (0.25, 0.333, −0.25) | 0.3444 | 0.4145 | 0.6631 | 3.2396 | 3.2430 |
| (0.25, 0.333, −0.375) | 0.3536 | 0.4167 | 0.6614 | 3.2397 | 3.2423 |
| (0.25, 0.333, −0.125) | 0.3345 | 0.4122 | 0.6647 | 3.2399 | 3.2436 |
| (0.25, 0.5, 0.125) | 0.3722 | 0.4737 | 0.6788 | 3.2420 | 3.2491 |
| (0.25, 0.5, 0.25) | 0.3813 | 0.4756 | 0.6767 | 3.2427 | 3.2479 |
| (0.25, 0.5, 0) | 0.3626 | 0.4718 | 0.6809 | 3.2428 | 3.2487 |
| (0.25, 0.5, −0.125) | 0.3585 | 0.4711 | 0.6816 | 3.2436 | 3.2480 |
| (0.25, 0.5, 0.375) | 0.3848 | 0.4763 | 0.6758 | 3.2442 | 3.2463 |

BoltzTraP2 returned 0.8559 eV for the valence band's top and 3.0728 eV for the conduction band's bottom. Their difference is a gap of 2.217 eV, against 2.186 eV in the run that relaxed the cell, which had rVV10 and other settings, and no spin–orbit coupling. A semilocal gap is too narrow, and a hybrid functional widens it by mixing in exact exchange. In separate runs in our DFT code, the dielectric-dependent hybrid of r²SCAN made this state's gap 4.048 eV wider than r²SCAN did, so for transport the two sides were moved that much further apart. That matters only for carriers that heat excites across it, and leaves the masses as they are.

A series can swing between its points, so 40 further k-points beside the edges were calculated and kept out of the fit:

| k | V1 calculated | V1 fitted | C1 calculated | C1 fitted |
| --- | --- | --- | --- | --- |
| (0.009, 0.495, −0.004) | 0.8541 | 0.8546 | 3.3761 | 3.3755 |
| (0.006, −0.474, −0.021) | 0.8541 | 0.8547 | 3.3760 | 3.3755 |
| (−0.024, −0.484, 0.059) | 0.8525 | 0.8531 | 3.3745 | 3.3740 |
| (−0.044, −0.432, 0.016) | 0.8471 | 0.8478 | 3.3709 | 3.3704 |
| (0.009, 0.495, 0.121) | 0.8543 | 0.8549 | 3.3748 | 3.3744 |
| (0.006, −0.474, 0.104) | 0.8544 | 0.8549 | 3.3753 | 3.3747 |
| (−0.024, −0.484, 0.184) | 0.8526 | 0.8534 | 3.3730 | 3.3724 |
| (−0.044, −0.432, 0.141) | 0.8471 | 0.8479 | 3.3702 | 3.3695 |
| (0.009, 0.495, 0.247) | 0.8545 | 0.8551 | 3.3729 | 3.3725 |
| (0.006, −0.474, 0.229) | 0.8544 | 0.8551 | 3.3733 | 3.3728 |
| (−0.024, −0.484, 0.309) | 0.8530 | 0.8535 | 3.3711 | 3.3707 |
| (−0.044, −0.432, 0.266) | 0.8474 | 0.8480 | 3.3683 | 3.3678 |
| (0.009, 0.495, 0.371) | 0.8549 | 0.8554 | 3.3718 | 3.3713 |
| (0.006, −0.474, 0.354) | 0.8548 | 0.8554 | 3.3720 | 3.3716 |
| (−0.024, −0.484, 0.434) | 0.8531 | 0.8538 | 3.3702 | 3.3699 |
| (−0.044, −0.432, 0.391) | 0.8475 | 0.8482 | 3.3671 | 3.3668 |
| (0.009, 0.495, 0.496) | 0.8550 | 0.8556 | 3.3713 | 3.3710 |
| (0.006, −0.474, 0.479) | 0.8550 | 0.8556 | 3.3714 | 3.3711 |
| (−0.024, −0.484, −0.441) | 0.8532 | 0.8539 | 3.3702 | 3.3698 |
| (−0.044, −0.432, −0.484) | 0.8477 | 0.8483 | 3.3667 | 3.3663 |
| (−0.491, −0.005, −0.004) | 0.4651 | 0.4650 | 3.0808 | 3.0805 |
| (−0.493, 0.026, −0.021) | 0.4641 | 0.4644 | 3.0809 | 3.0804 |
| (0.476, 0.016, 0.059) | 0.4714 | 0.4686 | 3.0791 | 3.0797 |
| (0.456, 0.068, 0.016) | 0.4779 | 0.4726 | 3.0851 | 3.0852 |
| (−0.491, −0.005, 0.121) | 0.4666 | 0.4665 | 3.0766 | 3.0761 |
| (−0.493, 0.026, 0.104) | 0.4659 | 0.4662 | 3.0767 | 3.0764 |
| (0.476, 0.016, 0.184) | 0.4742 | 0.4717 | 3.0747 | 3.0739 |
| (0.456, 0.068, 0.141) | 0.4806 | 0.4756 | 3.0801 | 3.0797 |
| (−0.491, −0.005, 0.247) | 0.4682 | 0.4683 | 3.0744 | 3.0741 |
| (−0.493, 0.026, 0.229) | 0.4674 | 0.4678 | 3.0745 | 3.0741 |
| (0.476, 0.016, 0.309) | 0.4740 | 0.4717 | 3.0745 | 3.0738 |
| (0.456, 0.068, 0.266) | 0.4802 | 0.4755 | 3.0788 | 3.0781 |
| (−0.491, 0.162, 0.121) | 0.4545 | 0.4551 | 3.0846 | 3.0841 |
| (−0.493, 0.193, 0.104) | 0.4520 | 0.4530 | 3.0880 | 3.0876 |
| (0.476, 0.183, 0.184) | 0.4586 | 0.4561 | 3.0870 | 3.0862 |
| (0.456, 0.235, 0.141) | 0.4661 | 0.4625 | 3.0969 | 3.0962 |
| (−0.491, 0.162, 0.247) | 0.4524 | 0.4525 | 3.0855 | 3.0851 |
| (−0.493, 0.193, 0.229) | 0.4495 | 0.4506 | 3.0889 | 3.0884 |
| (0.476, 0.183, 0.309) | 0.4547 | 0.4534 | 3.0895 | 3.0895 |
| (0.456, 0.235, 0.266) | 0.4611 | 0.4596 | 3.0985 | 3.0982 |

Over all the bands, weighted by how near each level is to its edge, the root mean square miss is 0.9 meV. The series doesn't overshoot the calculated edges.

### Valleys and band edges

A valley is a minimum of a band's distance from the gap. Minima with a barrier of under 15 meV between them count as one valley, which is placed at a point of symmetry if it holds one, and its depth is that of its lowest point. These lie within 0.3 eV of their edge. Copies are those that symmetry makes, less any that are joined in that way, and more copies or bands hold more carriers at the same energy.

| Carriers | k | Depth (eV) | Copies | Bands |
| --- | --- | --- | --- | --- |
| holes | (0, 0.5, 0.5) | 0.000 | 1 | 1 |
| holes | (0, 0, 0.5) | 0.251 | 1 | 1 |
| electrons | (0.5, 0, 0) | 0.000 | 1 | 2 |

The highest valence band is 0.40 eV wide among the calculated points, and the lowest conduction band 0.30 eV.

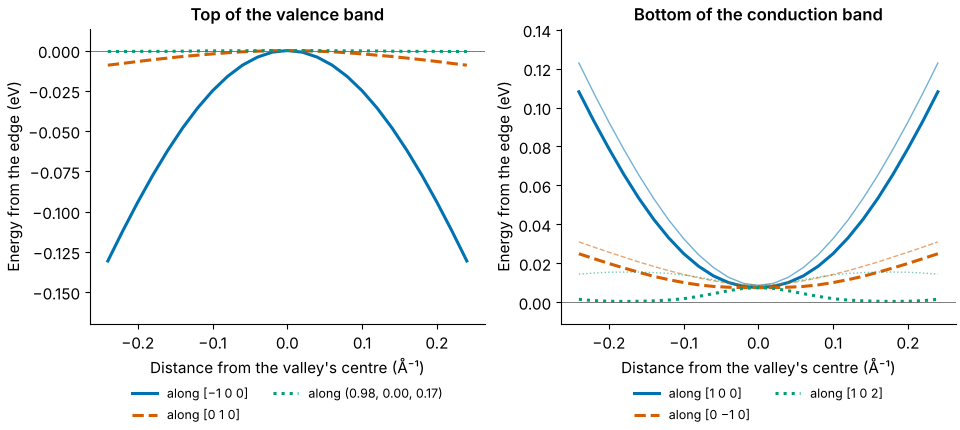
The interpolated bands of Ba2AuF7 (S1) near each edge, in r²SCAN with spin–orbit coupling, along the three principal axes of that side's conductivity. Thick lines are the band at the edge, and thin ones any of the next three that come into view. The two panels have their own scales.

The band at the holes' edge, in eV from that edge, through k = (0, 0.5, 0.5):

| Distance (Å⁻¹) | Along [−1 0 0] | Along [0 1 0] | Along (0.98, 0.00, 0.17) |
| --- | --- | --- | --- |
| −0.24 | −0.1307 | −0.0091 | −0.0006 |
| −0.22 | −0.1120 | −0.0080 | −0.0006 |
| −0.20 | −0.0942 | −0.0068 | −0.0005 |
| −0.18 | −0.0775 | −0.0057 | −0.0005 |
| −0.16 | −0.0621 | −0.0047 | −0.0005 |
| −0.14 | −0.0481 | −0.0037 | −0.0004 |
| −0.12 | −0.0357 | −0.0029 | −0.0003 |
| −0.10 | −0.0250 | −0.0021 | −0.0002 |
| −0.08 | −0.0161 | −0.0014 | −0.0002 |
| −0.06 | −0.0091 | −0.0008 | −0.0001 |
| −0.04 | −0.0041 | −0.0004 | −0.0001 |
| −0.02 | −0.0010 | −0.0001 | 0.0000 |
| 0.00 | 0.0000 | 0.0000 | 0.0000 |
| 0.02 | −0.0010 | −0.0001 | 0.0000 |
| 0.04 | −0.0041 | −0.0004 | −0.0001 |
| 0.06 | −0.0091 | −0.0008 | −0.0001 |
| 0.08 | −0.0161 | −0.0014 | −0.0002 |
| 0.10 | −0.0250 | −0.0021 | −0.0002 |
| 0.12 | −0.0357 | −0.0029 | −0.0003 |
| 0.14 | −0.0481 | −0.0037 | −0.0004 |
| 0.16 | −0.0621 | −0.0047 | −0.0005 |
| 0.18 | −0.0775 | −0.0057 | −0.0005 |
| 0.20 | −0.0942 | −0.0068 | −0.0005 |
| 0.22 | −0.1120 | −0.0080 | −0.0006 |
| 0.24 | −0.1307 | −0.0091 | −0.0006 |

Its rise is its mean move away from the gap at ±0.04 Å⁻¹, and a parabola has m/mₑ = 3.81 eV Å² × k² over that rise. These masses are the fitted series' at this one point, and the next section's average over all the warm carriers. A rise that is smaller than the fit's miss of 0.9 meV gives only a rough one.

| Along | Rise (meV) | Mass (mₑ) |
| --- | --- | --- |
| [−1 0 0] | 4.10 | 1.5 |
| [0 1 0] | 0.40 | 15 |
| (0.98, 0.00, 0.17) | 0.10 | flat |

The band at the electrons' edge, in eV from that edge, through k = (0.5, 0, 0):

| Distance (Å⁻¹) | Along [1 0 0] | Along [0 −1 0] | Along [1 0 2] |
| --- | --- | --- | --- |
| −0.24 | 0.1081 | 0.0249 | 0.0015 |
| −0.22 | 0.0931 | 0.0224 | 0.0008 |
| −0.20 | 0.0790 | 0.0199 | 0.0005 |
| −0.18 | 0.0657 | 0.0176 | 0.0004 |
| −0.16 | 0.0535 | 0.0154 | 0.0005 |
| −0.14 | 0.0426 | 0.0133 | 0.0007 |
| −0.12 | 0.0331 | 0.0116 | 0.0011 |
| −0.10 | 0.0250 | 0.0101 | 0.0018 |
| −0.08 | 0.0185 | 0.0089 | 0.0030 |
| −0.06 | 0.0135 | 0.0081 | 0.0044 |
| −0.04 | 0.0101 | 0.0077 | 0.0059 |
| −0.02 | 0.0081 | 0.0075 | 0.0071 |
| 0.00 | 0.0075 | 0.0075 | 0.0075 |
| 0.02 | 0.0081 | 0.0075 | 0.0071 |
| 0.04 | 0.0101 | 0.0077 | 0.0059 |
| 0.06 | 0.0135 | 0.0081 | 0.0044 |
| 0.08 | 0.0185 | 0.0089 | 0.0030 |
| 0.10 | 0.0250 | 0.0101 | 0.0018 |
| 0.12 | 0.0331 | 0.0116 | 0.0011 |
| 0.14 | 0.0426 | 0.0133 | 0.0007 |
| 0.16 | 0.0535 | 0.0154 | 0.0005 |
| 0.18 | 0.0657 | 0.0176 | 0.0004 |
| 0.20 | 0.0790 | 0.0199 | 0.0005 |
| 0.22 | 0.0931 | 0.0224 | 0.0008 |
| 0.24 | 0.1081 | 0.0249 | 0.0015 |

Its rises and masses are found in the same way.

| Along | Rise (meV) | Mass (mₑ) |
| --- | --- | --- |
| [1 0 0] | 2.60 | 2.3 |
| [0 −1 0] | 0.20 | flat |
| [1 0 2] | −1.60 | bends towards the gap |

### Effective masses

The mass that counts for conduction averages over every valley and band that the carriers occupy. With one time τ between collisions, σ = ne²τ/m, so the calculated σ/τ and n give the tensor 1/m without any knowledge of τ.

For holes at 300 K, BoltzTraP2 returned these densities and conductivities, with σ/τ in 10¹⁶ S/(m s):

| Fermi level into the band (eV) | Holes per cm³ | xx | xy | xz | yy | yz | zz |
| --- | --- | --- | --- | --- | --- | --- | --- |
| −0.280 | 1.31×10¹⁶ | 0.0000 | 0.0000 | −0.0001 | 0.0265 | 0.0000 | 0.0005 |
| −0.260 | 2.84×10¹⁶ | 0.0000 | 0.0000 | −0.0002 | 0.0575 | 0.0000 | 0.0010 |
| −0.240 | 6.16×10¹⁶ | 0.0001 | 0.0000 | −0.0004 | 0.1248 | 0.0000 | 0.0023 |
| −0.220 | 1.34×10¹⁷ | 0.0002 | 0.0000 | −0.0009 | 0.2705 | 0.0000 | 0.0049 |
| −0.200 | 2.89×10¹⁷ | 0.0004 | 0.0000 | −0.0019 | 0.5863 | 0.0000 | 0.0106 |
| −0.180 | 6.27×10¹⁷ | 0.0008 | 0.0000 | −0.0041 | 1.2707 | 0.0000 | 0.0230 |
| −0.160 | 1.36×10¹⁸ | 0.0018 | 0.0000 | −0.0088 | 2.7527 | 0.0000 | 0.0499 |
| −0.140 | 2.94×10¹⁸ | 0.0040 | 0.0000 | −0.0190 | 5.9593 | 0.0000 | 0.1080 |
| −0.120 | 6.36×10¹⁸ | 0.0085 | 0.0000 | −0.0411 | 12.8819 | 0.0000 | 0.2331 |
| −0.100 | 1.37×10¹⁹ | 0.0183 | 0.0000 | −0.0883 | 27.7572 | 0.0000 | 0.5011 |
| −0.080 | 2.93×10¹⁹ | 0.0390 | 0.0000 | −0.1880 | 59.4041 | 0.0000 | 1.0668 |
| −0.060 | 6.18×10¹⁹ | 0.0814 | 0.0000 | −0.3924 | 125.3460 | 0.0000 | 2.2266 |

Between those rows, the 1.0×10¹⁷ holes per cm³ of a net doping of 10¹⁷ have this σ/τ, in the same unit:

```
    0.000134     0.000000    -0.000647
    0.000000     0.202581     0.000000
   -0.000647     0.000000     0.003669
```

Dividing by ne²/mₑ = 0.2818, also in that unit, gives 1/m in 1/mₑ:

```
    0.00048     0.00000    -0.00229
    0.00000     0.71890     0.00000
   -0.00229     0.00000     0.01302
```

Its principal masses are 1.4 along [1 0 0], over 30 along [0 1 0] and over 30 along (0.98, 0.00, 0.17). The conductivity mass of grains side by side is their harmonic mean, 4.10 mₑ. The Fermi level lies 0.227 eV from the edge, inside the gap, where one parabolic band of free electrons would hold 3.79×10¹⁵ per cm³. The density-of-states mass is therefore (1.00×10¹⁷/3.79×10¹⁵)^(2/3) = 8.87 mₑ.

With four different tenths of the k-points left out of the fit, though never the two at the edges, the conductivity mass is 4.098, 4.088, 4.098 and 4.097. Its largest change, 0.0082 mₑ, is taken as the error from the sampling.

For electrons at 300 K, BoltzTraP2 returned these densities and conductivities, with σ/τ in 10¹⁶ S/(m s):

| Fermi level into the band (eV) | Electrons per cm³ | xx | xy | xz | yy | yz | zz |
| --- | --- | --- | --- | --- | --- | --- | --- |
| −0.290 | 1.18×10¹⁶ | 0.0002 | 0.0000 | −0.0001 | 0.0160 | 0.0000 | 0.0012 |
| −0.270 | 2.56×10¹⁶ | 0.0005 | 0.0000 | −0.0003 | 0.0348 | 0.0000 | 0.0027 |
| −0.250 | 5.54×10¹⁶ | 0.0010 | 0.0000 | −0.0007 | 0.0755 | 0.0000 | 0.0058 |
| −0.230 | 1.20×10¹⁷ | 0.0022 | 0.0000 | −0.0015 | 0.1637 | 0.0000 | 0.0125 |
| −0.210 | 2.61×10¹⁷ | 0.0047 | 0.0000 | −0.0032 | 0.3548 | 0.0000 | 0.0272 |
| −0.190 | 5.65×10¹⁷ | 0.0101 | 0.0000 | −0.0070 | 0.7691 | 0.0000 | 0.0589 |
| −0.170 | 1.22×10¹⁸ | 0.0219 | 0.0000 | −0.0151 | 1.6666 | 0.0000 | 0.1277 |
| −0.150 | 2.65×10¹⁸ | 0.0475 | 0.0000 | −0.0327 | 3.6103 | 0.0000 | 0.2764 |
| −0.130 | 5.74×10¹⁸ | 0.1027 | 0.0000 | −0.0708 | 7.8151 | 0.0000 | 0.5978 |
| −0.110 | 1.24×10¹⁹ | 0.2212 | 0.0000 | −0.1528 | 16.8897 | 0.0001 | 1.2892 |
| −0.090 | 2.67×10¹⁹ | 0.4732 | 0.0000 | −0.3282 | 36.3766 | 0.0002 | 2.7642 |
| −0.070 | 5.72×10¹⁹ | 0.9973 | 0.0001 | −0.6971 | 77.7807 | 0.0003 | 5.8536 |

Between those rows, the 1.0×10¹⁷ electrons per cm³ of a net doping of 10¹⁷ have this σ/τ, in the same unit:

```
    0.001795     0.000000    -0.001236
    0.000000     0.136175     0.000001
   -0.001236     0.000001     0.010438
```

Dividing by ne²/mₑ = 0.2818, also in that unit, gives 1/m in 1/mₑ:

```
    0.00637     0.00000    -0.00439
    0.00000     0.48324     0.00000
   -0.00439     0.00000     0.03704
```

Its principal masses are 2.1 along [1 0 0], 27 along [0 1 0] and over 30 along [1 0 2]. The conductivity mass of grains side by side is their harmonic mean, 5.70 mₑ. The Fermi level lies 0.235 eV from the edge, inside the gap, where one parabolic band of free electrons would hold 2.86×10¹⁵ per cm³. The density-of-states mass is therefore (1.00×10¹⁷/2.86×10¹⁵)^(2/3) = 10.7 mₑ.

With four different tenths of the k-points left out of the fit, though never the two at the edges, the conductivity mass is 5.696, 5.704, 5.699 and 5.702. Its largest change, 0.0072 mₑ, is taken as the error from the sampling.

Hotter carriers reach further from the edge, where a band is no longer a parabola and other valleys begin:

| Carriers | T (K) | Lightest | Middle | Heaviest | Conductivity mass | Density-of-states mass |
| --- | --- | --- | --- | --- | --- | --- |
| holes | 300 | 1.39 | over 30 | over 30 | 4.10 | 8.87 |
| holes | 600 | 1.47 | over 30 | over 30 | 4.31 | 6.24 |
| holes | 900 | 1.68 | over 30 | over 30 | 4.83 | 5.14 |
| electrons | 300 | 2.07 | 26.6 | over 30 | 5.70 | 10.7 |
| electrons | 600 | 2.40 | over 30 | over 30 | 6.87 | 9.15 |
| electrons | 900 | 2.85 | over 30 | over 30 | 8.27 | 7.95 |

### Polarons

A carrier in a polar crystal polarises the ions round it, and drags that cloud along. The coupling comes from the gap between the electronic permittivity ε∞ and the static one ε₀, which were calculated with the infrared response:

```
    2.610     0.000     0.197
    0.000     2.687     0.000
    0.197     0.000     2.588
```

```
    6.024     0.000     0.433
    0.000     8.711     0.000
    0.433     0.000     6.361
```

For long waves along x, y and z the longitudinal modes are the zeros of ε(ω), and each contributes a part of 1/ε∞ − 1/ε₀, here divided by three for the mean over the directions. The strongest are:

| Wave along | Energy (meV) | Frequency (THz) | Part of 1/ε∞ − 1/ε₀ |
| --- | --- | --- | --- |
| z | 41.3 | 9.99 | 0.0551 |
| y | 33.1 | 8.00 | 0.0449 |
| x | 44.0 | 10.64 | 0.0432 |
| y | 75.6 | 18.27 | 0.0137 |
| y | 29.8 | 7.22 | 0.0117 |
| y | 23.2 | 5.61 | 0.0090 |
| x | 77.4 | 18.71 | 0.0071 |
| z | 77.2 | 18.67 | 0.0064 |
| x | 20.8 | 5.02 | 0.0048 |
| x | 11.9 | 2.89 | 0.0046 |
| x | 35.7 | 8.64 | 0.0042 |
| y | 7.9 | 1.91 | 0.0028 |
| z | 7.9 | 1.91 | 0.0026 |
| x | 31.5 | 7.62 | 0.0022 |
| z | 32.4 | 7.82 | 0.0021 |
| z | 23.1 | 5.58 | 0.0021 |
| z | 42.4 | 10.26 | 0.0019 |
| z | 33.3 | 8.04 | 0.0019 |
| x | 42.3 | 10.23 | 0.0017 |
| y | 27.8 | 6.72 | 0.0014 |
| x | 30.2 | 7.31 | 0.0013 |
| x | 14.7 | 3.55 | 0.0011 |
| z | 37.6 | 9.08 | 0.0010 |

All of them add up to 0.2345. They are replaced by the one phonon that a slow carrier would absorb as often, which is 34.7 meV at 300 K.

For holes, with their conductivity mass at 300 K, Fröhlich's coupling is α = (1/ε∞ − 1/ε₀) √(m Ry/ħω) = 0.2345 × √(4.10 × 13.606/0.0347) = 9.40. Feynman's model ties the carrier by a spring to a second particle that stands for the cloud, and chooses its two frequencies v and w, in units of ω, to make the energy least. At 0 K they are 10.87 and 1.25, which binds the polaron by 425 meV. At 300 K the free energy is least for 15.17 and 2.35. The length √(ħ/mω) is 7.3 Å, so the radius is 7.3 × √(3v/(2(v² − w²))) = 2.3 Å. That is under 5 Å, no more than a few bonds, so the continuum fails: its binding isn't to be believed, and its mass and mobility aren't given. Such a carrier is likely to trap itself on one site and move by hopping.

For electrons, with their conductivity mass at 300 K, Fröhlich's coupling is α = (1/ε∞ − 1/ε₀) √(m Ry/ħω) = 0.2345 × √(5.70 × 13.606/0.0347) = 11.09. Feynman's model ties the carrier by a spring to a second particle that stands for the cloud, and chooses its two frequencies v and w, in units of ω, to make the energy least. At 0 K they are 15.69 and 1.16, which binds the polaron by 552 meV. At 300 K the free energy is least for 19.71 and 2.02. The length √(ħ/mω) is 6.2 Å, so the radius is 6.2 × √(3v/(2(v² − w²))) = 1.7 Å. That is under 5 Å, no more than a few bonds, so the continuum fails: its binding isn't to be believed, and its mass and mobility aren't given. Such a carrier is likely to trap itself on one site and move by hopping.

| Carriers | T (K) | Phonon (meV) | α | v | w | Radius (Å) |
| --- | --- | --- | --- | --- | --- | --- |
| holes | 300 | 34.7 | 9.40 | 15.17 | 2.35 | 2.3 |
| holes | 600 | 35.3 | 9.32 | 19.26 | 5.62 | 2.1 |
| holes | 900 | 35.3 | 9.32 | 24.20 | 9.54 | 2.0 |
| electrons | 300 | 34.7 | 11.09 | 19.71 | 2.02 | 1.7 |
| electrons | 600 | 35.3 | 10.99 | 23.20 | 4.82 | 1.6 |
| electrons | 900 | 35.3 | 10.99 | 27.75 | 8.49 | 1.5 |

The model takes one round, parabolic band, with its mass at 300 K in every row, and one phonon, and leaves out the short-range pull of the lattice, which can trap a carrier even where the radius is large.

### The undoped crystal, and its dopants

A band holds carriers as N = 2(m kT/2πħ²)^(3/2) levels at its edge would, with m the density-of-states mass above. Heat then excites nᵢ = √(N_c N_v) exp(−E_g/2kT) of each kind. The gap is 2.217 + 4.048 = 6.265 eV, with the correction from the dielectric-dependent hybrid of r²SCAN, and is kept at its value for atoms at rest. Hybrids differ in how much exact exchange they mix in, and so in the gap. In the calculation of this polymorph's optics, HSE06 widens it by 3.777 − 2.184 = 1.593 eV. That would multiply nᵢ at 300 K by exp((4.048 − 1.593) eV/2kT), which is about 4.2×10²⁰, and shows how uncertain nᵢ is.

| T (K) | N_c (per cm³) | N_v (per cm³) | E_g/2kT | nᵢ (per cm³) | Fermi level above the valence top (eV) |
| --- | --- | --- | --- | --- | --- |
| 300 | 8.78×10²⁰ | 6.63×10²⁰ | 121.17 | 1.82×10⁻³² | 3.129 |
| 600 | 1.96×10²¹ | 1.11×10²¹ | 60.58 | 7.19×10⁻⁶ | 3.118 |
| 900 | 2.92×10²¹ | 1.52×10²¹ | 40.39 | 6060 | 3.107 |

A singly charged acceptor that kept the band's shape would hold one of its holes as a hydrogen atom does. With the mean static permittivity of 7.032, it is bound by 13.606 eV × 4.10/7.032² = 1130 meV, at a radius of 0.529 Å × 7.032/4.10 = 0.91 Å. That is under 5 Å, too small for this picture, so the real level depends on the dopant and is likely to be deep.

A singly charged donor that kept the band's shape would hold one of its electrons as a hydrogen atom does. With the mean static permittivity of 7.032, it is bound by 13.606 eV × 5.70/7.032² = 1570 meV, at a radius of 0.529 Å × 7.032/5.70 = 0.65 Å. That is under 5 Å, too small for this picture, so the real level depends on the dopant and is likely to be deep.

### Limits

A mass's error bar is its largest change when a tenth of the k-points is left out of the fit. That covers the sampling alone, and not the functional or the model. Two of the electrons' bands meet within 0.1 eV of the edge. The series rounds such a crossing, which can move the mass by more than its error bar. No Boltzmann mobility is given for holes. The holes' conductivity mass is over 3 electron masses, so they would go only about an atomic spacing between collisions, and band transport doesn't describe them. No Boltzmann mobility is given for electrons. The electrons' conductivity mass is over 3 electron masses, so they would go only about an atomic spacing between collisions, and band transport doesn't describe them. Whether the crystal can be doped is a question for its defects.
